# Thermal expansion and heat capacity: LuGa2W3, polymorph S1

LuGa2W3 is treated as an alloy, with no charges.

The phonons here are calculated in the learned interatomic potential that was used for the structure search.

A harmonic crystal doesn't expand. A real one does because its frequencies change with strain, so that straining it can lower the phonons' free energy at the cost of some elastic energy. Two routes are taken. The first expands to first order about the static structure, which gives every direction. The second finds the least of the free energy over several volumes, which also gives the bulk modulus against temperature, but it keeps the static shape of the cell at each volume. Neither includes the change of frequency that the phonons' own amplitudes bring.

## Polymorph S1

The structure (P2_1/m, 24 atoms) was taken from DFT and relaxed again in the learned potential, since phonons need a structure at rest in the forces that are used. Its volume went from 17.092 to 17.255 Å³ per atom, a change of 1.0%, and the furthest that an atom moved within the cell was 0.029 Å. The conventional cell is then a = 6.571, b = 4.418 and c = 14.358 Å, with α = 90.0°, β = 96.6° and γ = 90.0°.

The force constants come from moving each of the 24 atoms of the primitive cell by ±0.02 Å along three axes, in a supercell of 2376 atoms whose shortest repeat is 36.0 Å. On a mesh of 14×10×4 wave vectors, which avoids Γ, the frequencies reach 8.27 THz and average 4.61 THz. The lowest is 0.34 THz, so none is imaginary.

The mesh's modes are spread as follows, per atom of the crystal. Each mode is divided among the elements by their shares of its kinetic energy.

| Frequency (THz) | All | Ga | Lu | W |
| --- | --- | --- | --- | --- |
| 0.28 to 0.55 | 0.0012 | 0.0002 | 0.0002 | 0.0008 |
| 0.55 to 0.83 | 0.0048 | 0.0007 | 0.0009 | 0.0031 |
| 0.83 to 1.10 | 0.0060 | 0.0009 | 0.0011 | 0.0040 |
| 1.10 to 1.38 | 0.0122 | 0.0020 | 0.0025 | 0.0076 |
| 1.38 to 1.65 | 0.0176 | 0.0037 | 0.0046 | 0.0092 |
| 1.65 to 1.93 | 0.0301 | 0.0075 | 0.0101 | 0.0125 |
| 1.93 to 2.21 | 0.1021 | 0.0266 | 0.0557 | 0.0198 |
| 2.21 to 2.48 | 0.1680 | 0.0492 | 0.0955 | 0.0233 |
| 2.48 to 2.76 | 0.1025 | 0.0396 | 0.0381 | 0.0248 |
| 2.76 to 3.03 | 0.1000 | 0.0265 | 0.0381 | 0.0353 |
| 3.03 to 3.31 | 0.1034 | 0.0231 | 0.0359 | 0.0444 |
| 3.31 to 3.58 | 0.1171 | 0.0280 | 0.0372 | 0.0519 |
| 3.58 to 3.86 | 0.1786 | 0.0395 | 0.0469 | 0.0922 |
| 3.86 to 4.14 | 0.2198 | 0.0398 | 0.0351 | 0.1449 |
| 4.14 to 4.41 | 0.2680 | 0.0449 | 0.0280 | 0.1951 |
| 4.41 to 4.69 | 0.2513 | 0.0659 | 0.0182 | 0.1672 |
| 4.69 to 4.96 | 0.1762 | 0.0337 | 0.0094 | 0.1331 |
| 4.96 to 5.24 | 0.1333 | 0.0258 | 0.0043 | 0.1032 |
| 5.24 to 5.51 | 0.0749 | 0.0192 | 0.0023 | 0.0533 |
| 5.51 to 5.79 | 0.1741 | 0.0724 | 0.0105 | 0.0912 |
| 5.79 to 6.06 | 0.2339 | 0.1089 | 0.0148 | 0.1102 |
| 6.06 to 6.34 | 0.1208 | 0.0512 | 0.0036 | 0.0660 |
| 6.34 to 6.62 | 0.0958 | 0.0445 | 0.0020 | 0.0493 |
| 6.62 to 6.89 | 0.1060 | 0.0700 | 0.0027 | 0.0333 |
| 6.89 to 7.17 | 0.0357 | 0.0349 | 0.0006 | 0.0002 |
| 7.99 to 8.27 | 0.1667 | 0.1412 | 0.0014 | 0.0240 |

### Heat capacity and entropy

With x = hν/kT, a mode adds k·x²eˣ/(eˣ − 1)² to the heat capacity, k[x/(eˣ − 1) − ln(1 − e⁻ˣ)] to the entropy, and hν/2 + kT ln(1 − e⁻ˣ) to the free energy. These are averaged over the mesh, and given per atom. The mean square frequency is 23.84 THz², which corresponds to a Debye temperature of (h/k)·√(5⟨ν²⟩/3) = 303 K.

| T (K) | Free energy (meV) | Energy (meV) | Entropy (k) | Cv (k) | Cv (J/(g K)) |
| --- | --- | --- | --- | --- | --- |
| 0 | 28.61 | 28.61 | 0.0000 | 0.0000 | 0.0000 |
| 30 | 28.55 | 28.80 | 0.0959 | 0.2956 | 0.0170 |
| 40 | 28.42 | 29.18 | 0.2194 | 0.5853 | 0.0337 |
| 50 | 28.16 | 29.82 | 0.3837 | 0.8978 | 0.0517 |
| 75 | 26.81 | 32.51 | 0.8822 | 1.5697 | 0.0904 |
| 100 | 24.35 | 36.41 | 1.3998 | 2.0164 | 0.1162 |
| 125 | 20.81 | 41.08 | 1.8825 | 2.2987 | 0.1324 |
| 150 | 16.27 | 46.25 | 2.3189 | 2.4810 | 0.1429 |
| 200 | 4.62 | 57.44 | 3.0645 | 2.6876 | 0.1548 |
| 250 | −9.94 | 69.27 | 3.6768 | 2.7934 | 0.1609 |
| 300 | −26.93 | 81.44 | 4.1919 | 2.8539 | 0.1644 |
| 350 | −45.96 | 93.83 | 4.6348 | 2.8914 | 0.1666 |
| 400 | −66.79 | 106.34 | 5.0227 | 2.9163 | 0.1680 |
| 450 | −89.18 | 118.95 | 5.3672 | 2.9335 | 0.1690 |
| 500 | −112.99 | 131.61 | 5.6770 | 2.9459 | 0.1697 |
| 600 | −164.30 | 157.08 | 6.2156 | 2.9623 | 0.1707 |
| 700 | −219.88 | 182.65 | 6.6731 | 2.9722 | 0.1712 |
| 800 | −279.13 | 208.29 | 7.0704 | 2.9787 | 0.1716 |
| 900 | −341.60 | 233.98 | 7.4215 | 2.9831 | 0.1719 |
| 1000 | −406.94 | 259.70 | 7.7360 | 2.9863 | 0.1720 |

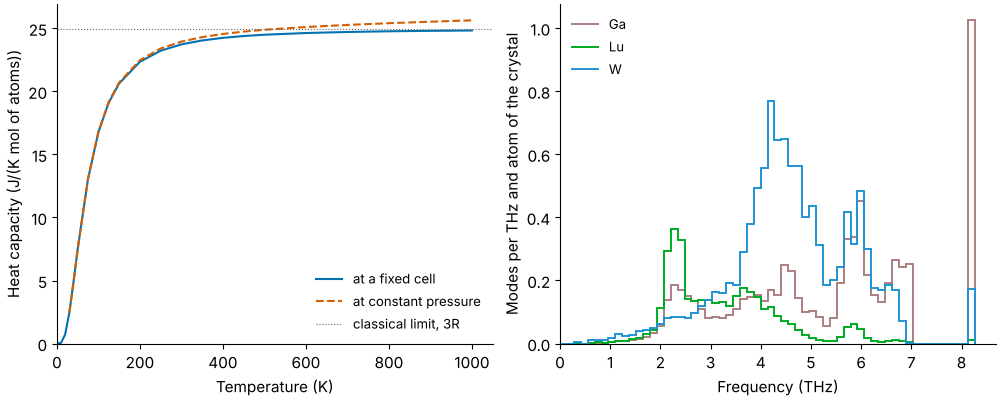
The lattice's heat capacity in S1 (left), and the density of the phonons from which it comes, divided among the elements by their shares of each mode's kinetic energy (right).

### Stiffness

The cell was strained by ±0.6% in each of the six Voigt directions, with shears as engineering strains, and its atoms were relaxed each time. x, y and z are the Cartesian axes in which the conventional cell's unit vectors are a = (1.000, 0.000, 0.000), b = (0.000, 1.000, 0.000), c = (−0.114, 0.000, 0.993). Stresses are in GPa, and positive in tension.

| Strain | xx | yy | zz | yz | xz | xy | Energy (meV/atom) | Largest shift (Å) |
| --- | --- | --- | --- | --- | --- | --- | --- | --- |
| +xx | 1.584 | 0.670 | 0.547 | 0.000 | 0.000 | 0.000 | 0.515 | 0.008 |
| −xx | −1.651 | −0.692 | −0.564 | 0.000 | 0.000 | 0.000 | 0.530 | 0.008 |
| +yy | 0.662 | 1.755 | 0.561 | 0.000 | 0.000 | 0.000 | 0.570 | 0.007 |
| −yy | −0.700 | −1.815 | −0.583 | 0.000 | 0.000 | 0.000 | 0.583 | 0.008 |
| +zz | 0.542 | 0.560 | 1.600 | 0.000 | 0.000 | 0.000 | 0.522 | 0.009 |
| −zz | −0.570 | −0.584 | −1.695 | 0.000 | 0.000 | 0.000 | 0.542 | 0.009 |
| +yz | 0.000 | −0.010 | −0.005 | 0.515 | 0.000 | 0.000 | 0.167 | 0.009 |
| −yz | 0.000 | −0.010 | −0.005 | −0.515 | 0.000 | 0.000 | 0.167 | 0.009 |
| +xz | −0.006 | −0.002 | −0.006 | 0.000 | 0.594 | 0.000 | 0.192 | 0.010 |
| −xz | −0.006 | −0.002 | −0.007 | 0.000 | −0.594 | 0.000 | 0.192 | 0.010 |
| +xy | −0.007 | −0.013 | 0.000 | 0.000 | 0.000 | 0.738 | 0.240 | 0.000 |
| −xy | −0.007 | −0.013 | 0.000 | 0.000 | 0.000 | −0.738 | 0.240 | 0.000 |

Each column of the stiffness is the difference between two such stresses over 0.012. So C₁₁ = (1.584 − (−1.651))/0.012 = 269.6 GPa. Making the matrix symmetric and giving it the relaxed structure's symmetry changes no entry by more than 0.1 GPa.

| C (GPa) | xx | yy | zz | yz | xz | xy |
| --- | --- | --- | --- | --- | --- | --- |
| xx | 269.6 | 113.5 | 92.6 | 0.0 | 0.0 | 0.0 |
| yy | 113.5 | 297.5 | 95.3 | 0.0 | 0.0 | 0.0 |
| zz | 92.6 | 95.3 | 274.6 | 0.0 | 0.0 | 0.0 |
| yz | 0.0 | 0.0 | 0.0 | 85.9 | 0.0 | 0.0 |
| xz | 0.0 | 0.0 | 0.0 | 0.0 | 99.0 | 0.0 |
| xy | 0.0 | 0.0 | 0.0 | 0.0 | 0.0 | 123.0 |

Its least eigenvalue is 85.9 GPa, so it resists every strain. Its inverse is the compliance S, and one over the sum of S's upper left nine entries is the static bulk modulus under even pressure, 159.9 GPa.

### Grüneisen parameters

The force constants were calculated again in each of the twelve strained cells. A mode with eigenvector e and angular frequency ω then has γᵢ = −⟨e|∂D/∂εᵢ|e⟩/(2ω²) = −∂ln ω/∂εᵢ, where D is the dynamical matrix, and its volume parameter is the mean of γ along x, y and z. The optical modes at Γ are these. Each tensor is given the relaxed structure's symmetry, since a supercell can have less. Modes within 0.005 THz share their mean.

| Mode | THz | Mostly | γ xx | γ yy | γ zz | γ volume |
| --- | --- | --- | --- | --- | --- | --- |
| 4 | 1.67 | W 36% | −1.13 | 3.20 | 2.05 | 1.37 |
| 5 | 1.78 | Lu 56% | 0.39 | 3.18 | 1.26 | 1.61 |
| 6 | 1.80 | W 47% | 2.22 | −0.38 | 2.32 | 1.39 |
| 7 | 2.02 | Ga 54% | 0.88 | 0.25 | 1.07 | 0.74 |
| 8 | 2.07 | Lu 83% | −0.68 | −0.76 | 4.94 | 1.17 |
| 9 | 2.44 | Lu 84% | 1.02 | 0.46 | 4.68 | 2.05 |
| 10 | 2.56 | Lu 77% | 0.97 | 0.16 | 2.53 | 1.22 |
| 11 | 2.75 | W 79% | −0.80 | 1.73 | 1.76 | 0.90 |
| 12 | 2.81 | Lu 65% | 0.78 | 0.80 | 4.68 | 2.09 |
| 13 | 2.87 | Ga 61% | 1.91 | 3.89 | 0.29 | 2.03 |
| 14 | 2.88 | Ga 96% | 0.03 | 0.48 | 0.07 | 0.19 |
| 15 | 2.90 | Ga 41% | 2.49 | 1.00 | 2.24 | 1.91 |
| 16 | 3.09 | Ga 100% | 1.57 | 3.03 | 0.92 | 1.84 |
| 17 | 3.35 | W 56% | 1.61 | 0.86 | 1.92 | 1.46 |
| 18 | 3.53 | W 52% | 0.41 | −0.09 | 1.61 | 0.64 |
| 19 | 3.57 | Lu 99% | 1.40 | 2.99 | 1.14 | 1.84 |
| 20 | 3.72 | W 87% | 2.22 | 0.65 | 1.92 | 1.60 |
| 21 | 3.74 | W 75% | 1.46 | 0.10 | 1.30 | 0.95 |
| 22 | 3.79 | Lu 83% | 1.20 | 3.09 | 1.29 | 1.86 |
| 23 | 3.81 | W 76% | 1.33 | 0.17 | 1.68 | 1.06 |
| 24 | 3.88 | W 62% | 1.82 | 0.66 | 1.02 | 1.16 |
| 25 | 3.91 | W 78% | 3.15 | 2.78 | 0.49 | 2.14 |
| 26 | 3.98 | W 72% | 1.47 | 0.70 | 1.03 | 1.07 |
| 27 | 4.04 | W 97% | −0.34 | −0.66 | 1.72 | 0.24 |
| 28 | 4.06 | W 96% | 1.89 | 3.35 | 0.06 | 1.76 |
| 29 | 4.07 | W 96% | 1.89 | 3.35 | 0.06 | 1.76 |
| 30 | 4.15 | W 85% | 1.85 | 1.17 | 1.16 | 1.39 |
| 31 | 4.19 | W 69% | 2.56 | 1.94 | 0.91 | 1.80 |
| 32 | 4.19 | W 74% | 2.25 | 1.14 | 0.75 | 1.38 |
| 33 | 4.31 | Ga 57% | −0.25 | 0.15 | 0.95 | 0.28 |
| 34 | 4.42 | Lu 78% | 2.40 | 0.68 | 1.29 | 1.46 |
| 35 | 4.50 | Ga 68% | 1.60 | 1.26 | 2.35 | 1.74 |
| 36 | 4.52 | W 96% | 0.01 | 2.11 | 1.10 | 1.07 |
| 37 | 4.57 | W 75% | 1.24 | 2.53 | 0.62 | 1.46 |
| 38 | 4.57 | W 76% | 1.24 | 2.53 | 0.62 | 1.46 |
| 39 | 4.63 | Ga 66% | 1.41 | 0.54 | 1.04 | 1.00 |
| 40 | 4.71 | W 76% | 2.56 | 0.96 | 0.73 | 1.42 |
| 41 | 4.75 | W 81% | 2.78 | 0.85 | 0.74 | 1.46 |
| 42 | 4.85 | Lu 48% | 3.07 | 0.90 | 0.93 | 1.63 |
| 43 | 4.95 | W 89% | 1.91 | 1.87 | 1.04 | 1.61 |
| 44 | 4.98 | W 82% | 2.53 | 2.85 | 0.64 | 2.01 |
| 45 | 5.15 | W 70% | 2.01 | 1.07 | 2.20 | 1.76 |
| 46 | 5.27 | W 75% | 0.85 | 0.51 | 2.78 | 1.38 |
| 47 | 5.31 | W 68% | 1.85 | 2.82 | 0.86 | 1.84 |
| 48 | 5.35 | W 85% | 1.10 | 0.34 | 1.58 | 1.01 |
| 49 | 5.37 | W 66% | 0.83 | 2.01 | 1.08 | 1.31 |
| 50 | 5.38 | W 68% | 0.81 | 1.94 | 1.09 | 1.28 |
| 51 | 5.40 | W 74% | 1.82 | 1.11 | 1.43 | 1.46 |
| 52 | 5.58 | W 63% | 0.57 | 2.47 | 1.14 | 1.39 |
| 53 | 5.60 | W 59% | 0.54 | 2.47 | 1.15 | 1.39 |
| 54 | 5.60 | W 83% | 1.83 | 0.75 | 1.16 | 1.25 |
| 55 | 5.61 | W 84% | 1.83 | 0.75 | 1.16 | 1.25 |
| 56 | 5.71 | W 66% | 2.42 | 0.98 | 2.08 | 1.82 |
| 57 | 5.87 | Ga 73% | 1.30 | 1.87 | 2.70 | 1.96 |
| 58 | 5.93 | Ga 64% | 1.01 | 2.50 | 1.29 | 1.60 |
| 59 | 5.94 | Ga 67% | 1.45 | 1.76 | 2.15 | 1.79 |
| 60 | 6.05 | Ga 71% | 0.63 | 1.38 | 1.67 | 1.22 |
| 61 | 6.09 | Ga 53% | 1.07 | 2.75 | 1.32 | 1.71 |
| 62 | 6.13 | W 85% | 1.03 | 1.01 | 2.15 | 1.40 |
| 63 | 6.13 | Ga 67% | 0.89 | 1.46 | 1.81 | 1.39 |
| 64 | 6.63 | W 97% | 1.01 | 2.28 | 1.10 | 1.47 |
| 65 | 6.66 | Ga 58% | 1.10 | 1.16 | 1.57 | 1.28 |
| 66 | 6.67 | Ga 59% | 1.12 | 1.19 | 1.59 | 1.30 |
| 67 | 6.94 | Ga 100% | 1.18 | 3.33 | 2.62 | 2.38 |
| 68 | 7.00 | Ga 97% | 1.37 | 3.38 | 2.67 | 2.47 |
| 69 | 8.16 | Ga 83% | 1.44 | 1.17 | 3.05 | 1.88 |
| 70 | 8.19 | Ga 86% | 1.44 | 1.25 | 3.05 | 1.91 |
| 71 | 8.21 | Ga 84% | 1.44 | 1.30 | 2.92 | 1.89 |
| 72 | 8.22 | Ga 83% | 1.44 | 1.25 | 2.96 | 1.88 |

Over the whole mesh, with the branches numbered by frequency at each wave vector:

| Branch | Range (THz) | Mean γ | Its standard deviation | Heat capacity at 300 K (k) | Mostly |
| --- | --- | --- | --- | --- | --- |
| 1 | 0.34 to 2.20 | 1.23 | 0.33 | 0.994 | W 38% |
| 2 | 0.36 to 2.22 | 1.35 | 0.29 | 0.993 | W 41% |
| 3 | 0.62 to 2.31 | 1.54 | 0.34 | 0.992 | Lu 46% |
| 4 | 1.28 to 2.33 | 1.57 | 0.31 | 0.991 | Lu 50% |
| 5 | 1.42 to 2.46 | 1.43 | 0.27 | 0.990 | Lu 52% |
| 6 | 1.89 to 2.49 | 1.49 | 0.26 | 0.989 | Lu 62% |
| 7 | 2.07 to 2.54 | 1.58 | 0.34 | 0.988 | Lu 62% |
| 8 | 2.11 to 2.62 | 1.49 | 0.34 | 0.988 | Lu 51% |
| 9 | 2.33 to 2.83 | 1.50 | 0.29 | 0.986 | Lu 39% |
| 10 | 2.43 to 2.91 | 1.48 | 0.35 | 0.985 | Lu 45% |
| 11 | 2.50 to 3.31 | 1.31 | 0.36 | 0.984 | W 37% |
| 12 | 2.62 to 3.32 | 1.43 | 0.36 | 0.982 | Lu 38% |
| 13 | 2.66 to 3.37 | 1.52 | 0.30 | 0.981 | Lu 41% |
| 14 | 2.80 to 3.40 | 1.39 | 0.27 | 0.980 | Lu 41% |
| 15 | 2.89 to 3.45 | 1.53 | 0.22 | 0.979 | Lu 42% |
| 16 | 3.00 to 3.58 | 1.41 | 0.19 | 0.977 | W 52% |
| 17 | 3.02 to 3.68 | 1.40 | 0.19 | 0.976 | W 47% |
| 18 | 3.16 to 3.71 | 1.50 | 0.21 | 0.974 | W 43% |
| 19 | 3.19 to 3.80 | 1.45 | 0.20 | 0.973 | W 43% |
| 20 | 3.35 to 3.87 | 1.46 | 0.21 | 0.972 | W 45% |
| 21 | 3.42 to 3.88 | 1.47 | 0.21 | 0.971 | W 52% |
| 22 | 3.58 to 3.90 | 1.45 | 0.16 | 0.970 | W 52% |
| 23 | 3.63 to 3.94 | 1.40 | 0.18 | 0.969 | W 61% |
| 24 | 3.73 to 4.00 | 1.42 | 0.18 | 0.968 | W 60% |
| 25 | 3.82 to 4.03 | 1.43 | 0.25 | 0.967 | W 62% |
| 26 | 3.90 to 4.14 | 1.41 | 0.24 | 0.966 | W 66% |
| 27 | 3.97 to 4.19 | 1.30 | 0.18 | 0.965 | W 67% |
| 28 | 4.02 to 4.27 | 1.22 | 0.33 | 0.965 | W 72% |
| 29 | 4.09 to 4.30 | 1.25 | 0.22 | 0.964 | W 72% |
| 30 | 4.11 to 4.37 | 1.25 | 0.22 | 0.963 | W 78% |
| 31 | 4.13 to 4.38 | 1.26 | 0.22 | 0.962 | W 75% |
| 32 | 4.15 to 4.46 | 1.24 | 0.23 | 0.962 | W 74% |
| 33 | 4.21 to 4.48 | 1.18 | 0.20 | 0.961 | W 72% |
| 34 | 4.25 to 4.51 | 1.18 | 0.19 | 0.960 | W 67% |
| 35 | 4.32 to 4.56 | 1.24 | 0.19 | 0.959 | W 70% |
| 36 | 4.34 to 4.59 | 1.24 | 0.21 | 0.959 | W 66% |
| 37 | 4.40 to 4.63 | 1.21 | 0.24 | 0.958 | W 65% |
| 38 | 4.42 to 4.71 | 1.23 | 0.20 | 0.957 | W 66% |
| 39 | 4.46 to 4.73 | 1.24 | 0.20 | 0.956 | W 66% |
| 40 | 4.49 to 4.79 | 1.35 | 0.19 | 0.955 | W 74% |
| 41 | 4.56 to 4.84 | 1.45 | 0.16 | 0.954 | W 71% |
| 42 | 4.62 to 4.86 | 1.48 | 0.19 | 0.953 | W 75% |
| 43 | 4.63 to 4.95 | 1.54 | 0.24 | 0.952 | W 79% |
| 44 | 4.68 to 5.01 | 1.55 | 0.20 | 0.951 | W 75% |
| 45 | 4.77 to 5.14 | 1.54 | 0.17 | 0.950 | W 76% |
| 46 | 4.91 to 5.20 | 1.69 | 0.28 | 0.948 | W 75% |
| 47 | 4.97 to 5.27 | 1.69 | 0.29 | 0.946 | W 75% |
| 48 | 5.05 to 5.35 | 1.58 | 0.22 | 0.945 | W 77% |
| 49 | 5.19 to 5.65 | 1.50 | 0.28 | 0.940 | W 74% |
| 50 | 5.28 to 5.74 | 1.43 | 0.09 | 0.937 | W 63% |
| 51 | 5.39 to 5.79 | 1.42 | 0.08 | 0.935 | W 56% |
| 52 | 5.45 to 5.84 | 1.44 | 0.11 | 0.934 | W 49% |
| 53 | 5.57 to 5.86 | 1.47 | 0.12 | 0.933 | Ga 47% |
| 54 | 5.59 to 5.87 | 1.46 | 0.10 | 0.932 | W 46% |
| 55 | 5.64 to 5.92 | 1.48 | 0.12 | 0.931 | Ga 46% |
| 56 | 5.67 to 5.98 | 1.46 | 0.14 | 0.930 | W 51% |
| 57 | 5.73 to 6.01 | 1.52 | 0.16 | 0.928 | Ga 48% |
| 58 | 5.90 to 6.05 | 1.51 | 0.19 | 0.927 | Ga 50% |
| 59 | 5.95 to 6.09 | 1.48 | 0.18 | 0.926 | W 52% |
| 60 | 5.98 to 6.13 | 1.45 | 0.17 | 0.925 | W 54% |
| 61 | 6.08 to 6.31 | 1.56 | 0.22 | 0.923 | W 58% |
| 62 | 6.11 to 6.38 | 1.60 | 0.32 | 0.921 | Ga 50% |
| 63 | 6.16 to 6.55 | 1.47 | 0.28 | 0.918 | W 52% |
| 64 | 6.37 to 6.62 | 1.46 | 0.17 | 0.915 | W 66% |
| 65 | 6.50 to 6.77 | 1.49 | 0.31 | 0.911 | Ga 62% |
| 66 | 6.55 to 6.79 | 1.53 | 0.35 | 0.910 | Ga 61% |
| 67 | 6.66 to 6.95 | 2.03 | 0.45 | 0.906 | Ga 83% |
| 68 | 6.70 to 6.99 | 2.08 | 0.47 | 0.905 | Ga 83% |
| 69 | 8.16 to 8.19 | 1.91 | 0.01 | 0.869 | Ga 85% |
| 70 | 8.16 to 8.21 | 1.92 | 0.02 | 0.869 | Ga 85% |
| 71 | 8.17 to 8.26 | 1.92 | 0.02 | 0.868 | Ga 85% |
| 72 | 8.18 to 8.27 | 1.91 | 0.02 | 0.867 | Ga 85% |

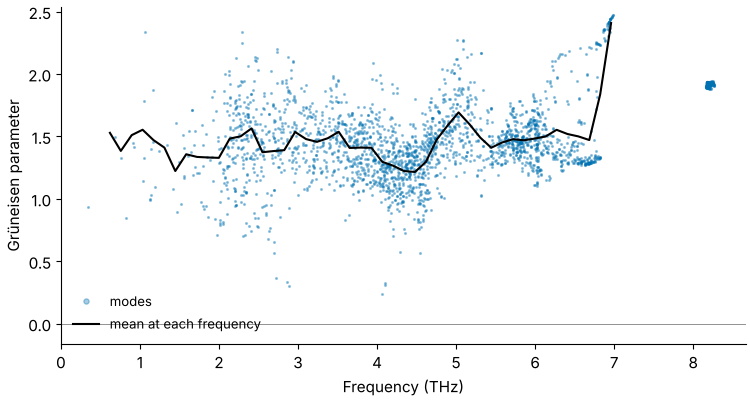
The volume Grüneisen parameters of 2,500 modes of S1 picked at random from the mesh, of which 0 lie outside the plot. A positive one softens as the crystal swells. Modes with a negative one hold 0.0% of the heat capacity at 300 K.

### Expansion to first order

Warming at a fixed cell builds up a thermal pressure, positive in compression, whose slope with temperature is Σ c·γᵢ/V over the modes, where c is a mode's heat capacity. Letting the cell yield turns that into α = S·Σ c·γ/V. At 300 K, Cv = 2.8539 k per atom and V = 17.255 Å³ per atom, so Cv/V = 2.2835 MPa/K.

| Direction | γ, weighted by heat capacity | Thermal pressure's slope (MPa/K) | α (10⁻⁶/K) |
| --- | --- | --- | --- |
| xx | 1.411 | 3.221 | 6.47 |
| yy | 1.490 | 3.402 | 6.36 |
| zz | 1.507 | 3.442 | 8.15 |
| yz | 0.000 | 0.000 | 0.00 |
| xz | 0.001 | 0.001 | 0.01 |
| xy | 0.000 | 0.000 | 0.00 |

The first three add up to a volume coefficient of 21.0×10⁻⁶/K, and the shears are engineering strains. The tensor's principal values are 6.4, 6.5, 8.1×10⁻⁶/K. Zero-point motion alone swells the static cell by 0.25% in volume. The heat capacity at constant pressure adds T·V·α·C·α, which is 0.0264 k per atom at 300 K.

| T (K) | γ = αBV/Cv | α along a (10⁻⁶/K) | along b | along c | α volume | Volume over the static one (%) | Cp (J/(K mol of atoms)) |
| --- | --- | --- | --- | --- | --- | --- | --- |
| 30 | 1.440 | 0.61 | 0.51 | 1.01 | 2.13 | 0.252 | 2.458 |
| 40 | 1.433 | 1.35 | 1.05 | 1.79 | 4.20 | 0.255 | 4.868 |
| 50 | 1.431 | 2.17 | 1.69 | 2.56 | 6.43 | 0.260 | 7.468 |
| 75 | 1.439 | 3.81 | 3.21 | 4.28 | 11.31 | 0.283 | 13.067 |
| 100 | 1.448 | 4.80 | 4.28 | 5.52 | 14.61 | 0.316 | 16.801 |
| 125 | 1.455 | 5.39 | 4.98 | 6.35 | 16.73 | 0.355 | 19.171 |
| 150 | 1.459 | 5.76 | 5.43 | 6.91 | 18.12 | 0.399 | 20.710 |
| 200 | 1.465 | 6.16 | 5.94 | 7.57 | 19.70 | 0.494 | 22.475 |
| 250 | 1.467 | 6.36 | 6.21 | 7.92 | 20.51 | 0.594 | 23.401 |
| 300 | 1.469 | 6.47 | 6.36 | 8.12 | 20.97 | 0.698 | 23.948 |
| 350 | 1.470 | 6.54 | 6.45 | 8.25 | 21.26 | 0.804 | 24.304 |
| 400 | 1.470 | 6.59 | 6.51 | 8.33 | 21.46 | 0.911 | 24.554 |
| 450 | 1.471 | 6.62 | 6.55 | 8.39 | 21.59 | 1.018 | 24.740 |
| 500 | 1.471 | 6.64 | 6.58 | 8.43 | 21.69 | 1.126 | 24.886 |
| 600 | 1.472 | 6.67 | 6.63 | 8.49 | 21.81 | 1.344 | 25.105 |
| 700 | 1.472 | 6.69 | 6.65 | 8.52 | 21.89 | 1.563 | 25.271 |
| 800 | 1.472 | 6.70 | 6.67 | 8.55 | 21.94 | 1.782 | 25.408 |
| 900 | 1.472 | 6.71 | 6.68 | 8.56 | 21.97 | 2.001 | 25.527 |
| 1000 | 1.472 | 6.72 | 6.69 | 8.57 | 22.00 | 2.221 | 25.636 |

Under 30 K the mesh is too coarse for the few modes that count.

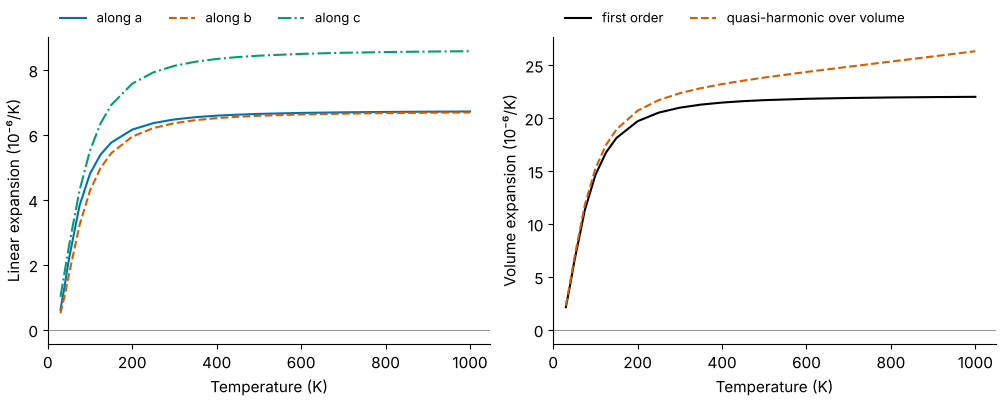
The coefficients of thermal expansion of S1, along the conventional cell's axes to first order (left) and of its volume (right). The quasi-harmonic curve ends where its least free energy leaves the volumes in the fit, or at 1,000 K.

### The quasi-harmonic approximation over volume

At each of these volumes the cell's shape and the atoms were relaxed in the static potential, and the phonons were calculated again. Energies are in meV per atom, the static one being measured from the static minimum.

| Change (%) | Volume (Å³/atom) | Static energy | Static pressure (GPa) | Lowest mode (THz) | Mean (THz) | Phonons' free energy at 0 K | 300 K | 600 K | 900 K | In the fit |
| --- | --- | --- | --- | --- | --- | --- | --- | --- | --- | --- |
| −3.5 | 16.651 | 11.32 | 6.223 | 0.35 | 4.866 | 30.19 | −22.63 | −156.05 | −329.33 | yes |
| −2.0 | 16.910 | 3.58 | 3.395 | 0.35 | 4.756 | 29.50 | −24.46 | −159.55 | −334.54 | yes |
| −1.0 | 17.082 | 0.88 | 1.646 | 0.34 | 4.683 | 29.05 | −25.71 | −161.95 | −338.12 | yes |
| 0.0 | 17.255 | 0.00 | 0.000 | 0.34 | 4.612 | 28.61 | −26.92 | −164.30 | −341.60 | yes |
| 1.0 | 17.427 | 0.84 | −1.554 | 0.34 | 4.543 | 28.18 | −28.13 | −166.62 | −345.06 | yes |
| 2.0 | 17.600 | 3.31 | −3.016 | 0.33 | 4.474 | 27.76 | −29.35 | −168.97 | −348.57 | yes |
| 3.5 | 17.859 | 9.85 | −5.048 | 0.33 | 4.373 | 27.13 | −31.21 | −172.57 | −353.92 | yes |
| 5.0 | 18.118 | 19.52 | −6.890 | 0.32 | 4.274 | 26.52 | −33.05 | −176.13 | −359.24 | yes |
| 7.0 | 18.463 | 36.77 | −9.075 | 0.31 | 4.145 | 25.72 | −35.58 | −181.04 | −366.56 | yes |
| 9.5 | 18.894 | 64.41 | −11.379 | 0.30 | 3.989 | 24.75 | −38.77 | −187.25 | −375.83 | yes |

The static energy is fitted by a third-order Birch–Murnaghan curve, which gives the calculated pressures within 0.06 GPa, and the phonons' free energy by a parabola, which misses it at 300 K by at most 0.027 meV per atom. Their sum F is least at the equilibrium volume. There B = V·∂²F/∂V², α = (∂s/∂V)/B with s the entropy, and Cp = Cv + T·V·B·α².

| T (K) | Volume (Å³/atom) | B (GPa) | α volume (10⁻⁶/K) | The same to first order | Cp (J/(K mol of atoms)) |
| --- | --- | --- | --- | --- | --- |
| 0 | 17.2975 | 158.6 | 0.0 | 0.0 | 0.000 |
| 50 | 17.2991 | 158.4 | 6.8 | 6.4 | 7.514 |
| 75 | 17.3031 | 158.1 | 11.8 | 11.3 | 13.125 |
| 100 | 17.3092 | 157.7 | 15.2 | 14.6 | 16.858 |
| 125 | 17.3160 | 157.2 | 17.4 | 16.7 | 19.225 |
| 150 | 17.3238 | 156.8 | 18.9 | 18.1 | 20.760 |
| 200 | 17.3412 | 155.7 | 20.7 | 19.7 | 22.521 |
| 250 | 17.3597 | 154.7 | 21.7 | 20.5 | 23.445 |
| 300 | 17.3788 | 153.6 | 22.3 | 21.0 | 23.994 |
| 350 | 17.3984 | 152.6 | 22.8 | 21.3 | 24.354 |
| 400 | 17.4186 | 151.5 | 23.2 | 21.5 | 24.609 |
| 450 | 17.4388 | 150.4 | 23.5 | 21.6 | 24.801 |
| 500 | 17.4595 | 149.3 | 23.8 | 21.7 | 24.955 |
| 600 | 17.5016 | 147.1 | 24.3 | 21.8 | 25.195 |
| 700 | 17.5448 | 144.9 | 24.8 | 21.9 | 25.385 |
| 800 | 17.5891 | 142.6 | 25.3 | 21.9 | 25.552 |
| 900 | 17.6339 | 140.4 | 25.8 | 22.0 | 25.707 |
| 1000 | 17.6799 | 138.1 | 26.3 | 22.0 | 25.856 |

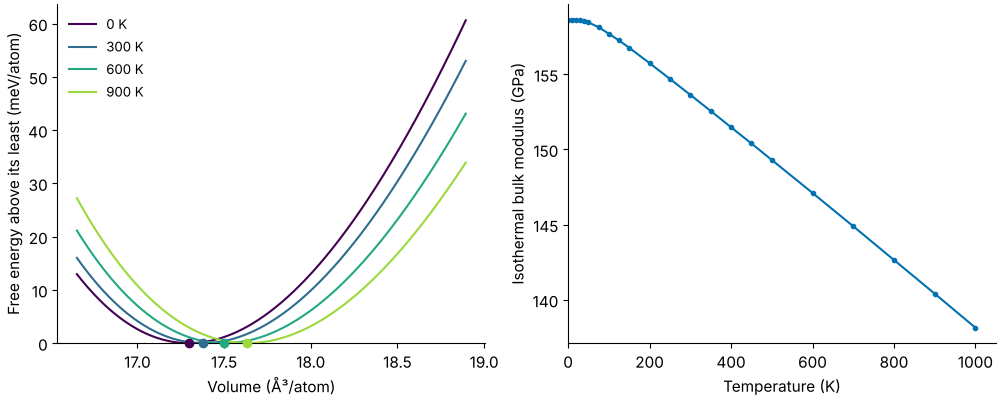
The fitted quasi-harmonic free energy of S1 against volume, each curve measured from its own lowest value, with a dot on each minimum that lies inside the range (left). The bulk modulus is the curvature at the minimum (right).

### Error bars

The first-order calculation was repeated with a supercell of 960 atoms, a mesh of 10×8×4 and strains of ±1.0%. Its lowest mode is 0.42 THz. At 300 K the two runs give the following.

| Run | α along a (10⁻⁶/K) | along b | along c | α volume | γ = αBV/Cv | Static B (GPa) | Cp (J/(K mol of atoms)) | Entropy (J/(K mol of atoms)) |
| --- | --- | --- | --- | --- | --- | --- | --- | --- |
| Main | 6.47 | 6.36 | 8.12 | 20.97 | 1.47 | 159.91 | 23.95 | 34.85 |
| Repeated | 6.55 | 6.34 | 8.22 | 21.14 | 1.48 | 160.02 | 23.95 | 34.85 |

The fit over volume was repeated without an outer volume.

| Fit | B (GPa) | α volume (10⁻⁶/K) |
| --- | --- | --- |
| All volumes | 153.63 | 22.34 |
| Without the smallest | 154.08 | 22.19 |
| Without the largest | 153.68 | 22.34 |

The potential was tested against r²SCAN+rVV10 in a cell of 24 atoms of S1, at rest and with every atom moved at random by about 0.06 Å along each axis, one way and then the opposite way. The part of the forces that changes sign is harmonic, and the part that keeps its sign is anharmonic.

| Part | DFT's rms force (eV/Å) | The potential's over DFT's, by least squares | Rms miss |
| --- | --- | --- | --- |
| Harmonic | 0.9257 | 0.99 | 5% |
| Anharmonic | 0.1990 | 0.99 | 6% |

Scaling each set of constants to match DFT gives a further row. The expansion goes as the cubic constants over the square of the harmonic ones, γ as their plain ratio, B as the harmonic ones, and the entropy as −1.5R times their logarithm.

| Value | Source | Arithmetic | Change |
| --- | --- | --- | --- |
| Volume expansion, first order (10⁻⁶/K) | supercell, mesh and strain | 21.14 − 20.97 | 0.17 |
| Volume expansion, first order (10⁻⁶/K) | the two theories | 22.34 − 20.97 | 1.37 |
| Volume expansion, first order (10⁻⁶/K) | the potential against DFT | 20.97 × (0.99²/0.99 − 1) | −0.21 |
| Volume expansion, quasi-harmonic over volume (10⁻⁶/K) | the two theories | 20.97 − 22.34 | −1.37 |
| Volume expansion, quasi-harmonic over volume (10⁻⁶/K) | the fit's range | 22.19 − 22.34 | −0.15 |
| Volume expansion, quasi-harmonic over volume (10⁻⁶/K) | the potential against DFT | 22.34 × (0.99²/0.99 − 1) | −0.22 |
| Grüneisen parameter, αBV/Cv | supercell, mesh and strain | 1.48 − 1.47 | 0.01 |
| Grüneisen parameter, αBV/Cv | the two theories | 1.37 × 0.0700, which is BV/Cv in 10⁶ K | 0.10 |
| Grüneisen parameter, αBV/Cv | the potential against DFT | 1.47 × (0.99/0.99 − 1) | 0.00 |
| Cp (J/(K mol of atoms)) | supercell, mesh and strain | 23.95 − 23.95 | 0.00 |
| Cp (J/(K mol of atoms)) | the expansion's bar | 2 × 1.40/20.97 × 0.22, which is Cp − Cv | 0.03 |
| Vibrational entropy (J/(K mol of atoms)) | supercell, mesh and strain | 34.85 − 34.85 | 0.00 |
| Vibrational entropy (J/(K mol of atoms)) | the potential against DFT | 1.5R × ln 0.99 | −0.13 |
| Static bulk modulus (GPa) | supercell, mesh and strain | 160.02 − 159.91 | 0.11 |
| Static bulk modulus (GPa) | the potential against DFT | 159.91 × (1/0.99 − 1) | 1.62 |
| Bulk modulus, quasi-harmonic over volume (GPa) | the fit's range | 154.08 − 153.63 | 0.45 |
| Bulk modulus, quasi-harmonic over volume (GPa) | the potential against DFT | 153.63 × (1/0.99 − 1) | 1.55 |

A value's bar is the root of the sum of the squares of its changes, and at least one in the last place that is printed.

## The polymorph's values

| At 300 K | Value | Error bar | The bar covers |
| --- | --- | --- | --- |
| Volume expansion, first order (10⁻⁶/K) | 21.0 | ±1.4 | supercell, mesh and strain; the two theories; the potential against DFT |
| Volume expansion, quasi-harmonic over volume (10⁻⁶/K) | 22.3 | ±1.4 | the two theories; the fit's range; the potential against DFT |
| Grüneisen parameter, αBV/Cv | 1.47 | ±0.10 | supercell, mesh and strain; the two theories; the potential against DFT |
| Cp (J/(K mol of atoms)) | 23.95 | ±0.03 | supercell, mesh and strain; the expansion's bar |
| Vibrational entropy (J/(K mol of atoms)) | 34.85 | ±0.13 | supercell, mesh and strain; the potential against DFT |
| Static bulk modulus (GPa) | 159.9 | ±1.6 | supercell, mesh and strain; the potential against DFT |
| Bulk modulus, quasi-harmonic over volume (GPa) | 153.6 | ±1.6 | the fit's range; the potential against DFT |
| Cp (J/(g K)) | 0.166 | ±0.001 | supercell, mesh and strain; the expansion's bar |
| Debye temperature of the hot limit, from the mean square frequency (K) | 303 | not calculated | nothing |

The linear expansion of S1 at 300 K, to first order and in 10⁻⁶/K, is:

| Run | Along a | Along b | Along c | Least principal value | Middle | Greatest |
| --- | --- | --- | --- | --- | --- | --- |
| Main | 6.5 | 6.4 | 8.1 | 6.4 | 6.5 | 8.1 |
| Repeated with other settings | 6.6 | 6.3 | 8.2 | 6.3 | 6.6 | 8.2 |

No bar covers anharmonicity beyond the quasi-harmonic level or the functional's error. The test against DFT enters only as overall ratios of the forces in a fixed cell, and strains nothing, so the potential's error can be far over these bars, most of all in the bulk modulus. Values above room temperature assume that the phase survives. The electrons' heat capacity is left out.
